# The orderings of K2Tl2Ag2Sn9Au3Cl27 on framework F1

The nominal charges in K2Tl2Ag2Sn9Au3Cl27 are K +1, Tl +1, Ag +1, Sn +2, Au +1 and Cl -1. This lists ways in which its elements can be arranged on one framework, each relaxed, atoms and cell together. These energies come from a learned interatomic potential, not from DFT, and are for static structures at zero pressure.

Framework F1 was taken from state S5. In its cell of 45 atoms, K, Ag, Au and Tl share sites, which gives 7560 arrangements. With the shared sites taken as alike it has space group P1, and 1 symmetry operations map the cell on itself. 1251 distinct ones were relaxed. A lattice cluster expansion proposed most of them, by importance sampling, but every energy is the potential's own. In 1137 the atoms left the framework as they relaxed. Most random orderings don't keep this framework.

The mean cell, in Å and degrees: a 10.192, b 10.577, c 12.872, α 71.7, β 89.2, γ 81.3
Its other atoms, in fractional coordinates:
Sn 0.203 0.123 0.963
Sn 0.110 0.397 0.482
Sn 0.006 0.894 0.301
Sn 0.430 0.703 0.430
Sn 0.235 0.415 0.111
Sn 0.155 0.565 0.784
Sn 0.843 0.393 0.992
Sn 0.880 0.813 0.968
Sn 0.554 0.288 0.498
Cl 0.406 0.099 0.074
Cl 0.182 0.889 0.058
Cl 0.323 0.066 0.816
Cl 0.369 0.521 0.708
Cl 0.055 0.311 0.672
Cl 0.079 0.206 0.436
Cl 0.895 0.526 0.424
Cl 0.862 0.954 0.432
Cl 0.829 0.888 0.185
Cl 0.613 0.704 0.546
Cl 0.341 0.928 0.416
Cl 0.553 0.749 0.266
Cl 0.693 0.298 0.350
Cl 0.362 0.286 0.274
Cl 0.405 0.556 0.030
Cl 0.184 0.781 0.798
Cl 0.112 0.566 0.195
Cl 0.035 0.662 0.611
Cl 0.052 0.111 0.206
Cl 0.703 0.231 0.074
Cl 0.702 0.478 0.822
Cl 0.748 0.551 0.079
Cl 0.623 0.884 0.968
Cl 0.827 0.783 0.784
Cl 0.897 0.063 0.876
Cl 0.553 0.052 0.561
Cl 0.724 0.279 0.630
The shared sites:
1 0.096 0.373 0.954
2 0.831 0.515 0.638
3 0.960 0.023 0.645
4 0.581 0.193 0.864
5 0.347 0.468 0.471
6 0.170 0.681 0.383
7 0.429 0.772 0.081
8 0.593 0.047 0.292
9 0.521 0.775 0.783

Each line gives the elements on the shared sites in that order, the space group before relaxing if it isn't P1, the number of arrangements that symmetry makes the same as this one, the relaxed volume in Å³/atom, and the energy in meV per atom above the lowest state of K2Tl2Ag2Sn9Au3Cl27 that the search found. These are the 100 lowest of the 1251, in no order.

Au Ag K K Au Au Tl Tl Ag, ×1, 29.52, +6.9, left the framework
Au K K Ag Au Au Tl Tl Ag, ×1, 29.33, +6.7, left the framework
Au Ag K Ag Au Au Tl K Tl, ×1, 29.00, +4.0
Au Ag Tl K Au Au Tl K Ag, ×1, 29.46, +7.7, left the framework
Au K Tl Ag Au Au Tl K Ag, ×1, 29.23, +8.0, left the framework
Au Tl Au Tl Au Ag Ag K K, ×1, 28.95, +20.8
Au K Tl K Au Au Ag Ag Tl, ×1, 28.86, +7.6
Au Tl Ag K Au Au Ag K Tl, ×1, 28.76, +3.3
Au Tl Ag Tl Au Au K Ag K, ×1, 28.93, +12.4
Au Ag K Ag Au Au K Tl Tl, ×1, 29.18, +5.3
Au K Ag Tl Au Au Ag K Tl, ×1, 28.75, +3.8
Au Ag Tl K Au Au K Tl Ag, ×1, 29.42, +6.5, left the framework
Au K Ag Tl Au Au K Ag Tl, ×1, 29.07, +12.6
Au Tl Tl K Au Au Ag Ag K, ×1, 28.91, +8.8
Au K Tl Ag Au Au K Tl Ag, ×1, 29.28, +6.8, left the framework
Au Tl Ag K Au Au K Ag Tl, ×1, 28.90, +12.1
Au Ag Tl Ag Au Au K K Tl, ×1, 29.04, +4.9
Au Tl Ag Tl Au Au Ag K K, ×1, 28.79, +4.6
Au K Tl Tl Au Au Ag Ag K, ×1, 28.86, +8.7
Au Tl K K Au Au Ag Tl Ag, ×1, 29.26, +6.1, left the framework
Au Ag K Tl Au Au Ag K Tl, ×1, 28.93, +0.7
Au Tl Tl K Au Au K Ag Ag, ×1, 28.85, +13.8, left the framework
Au K Tl Ag Au Au Ag Tl K, ×1, 28.89, +5.2
Au Ag Tl K Au Au Ag Tl K, ×1, 29.01, +1.9
Au K K Tl Au Au Ag Tl Ag, ×1, 29.22, +5.9, left the framework
Au Tl Ag Tl Au Au K K Ag, ×1, 29.20, +7.5, left the framework
Au K Tl Tl Au Au K Ag Ag, ×1, 29.07, +14.2, left the framework
Au Ag Ag K Au Au K Tl Tl, ×1, 29.31, +6.4
Au K Ag Ag Au Au K Tl Tl, ×1, 29.32, +5.9, left the framework
Au K Ag Tl Au Ag Tl K Au, ×1, 29.19, +23.6, left the framework
Au Tl K Ag Au Au Ag K Tl, ×1, 28.83, +5.7
Au K Tl Tl Au Au Ag K Ag, ×1, 29.15, +5.9, left the framework
Au Ag Ag Tl Au Au K Tl K, ×1, 29.48, +6.4
Au Tl K Ag Au Au K Ag Tl, ×1, 28.34, +9.5
Au Ag K Tl Au Au K Ag Tl, ×1, 29.01, +9.3
Au Tl Tl K Au Au Ag K Ag, ×1, 29.29, +7.3, left the framework
Au Tl Ag Ag Au Au K Tl K, ×1, 29.26, +6.1, left the framework
Au Ag Ag K Au Au Tl K Tl, ×1, 29.17, +6.6
Au K Ag Ag Au Au Tl K Tl, ×1, 29.37, +6.5, left the framework
Au K Ag K Au Au Tl Tl Ag, ×1, 29.11, +6.2
Au Au K K Au Ag Ag Tl Tl, ×1, 28.90, +23.4
Au Tl K K Au Au Tl Ag Ag, ×1, 28.59, +12.5, left the framework
Au K Tl Ag Au Au Tl Ag K, ×1, 28.91, +10.1
Au Tl Ag Ag Au Au Tl K K, ×1, 29.30, +7.0, left the framework
Au Ag Tl K Au Au Tl Ag K, ×1, 28.53, +3.5
Au K K Tl Au Au Tl Ag Ag, ×1, 28.73, +13.4
Au Ag Ag Tl Au Au Tl K K, ×1, 29.56, +6.3
Au Tl K Tl Au Au Ag Ag K, ×1, 28.91, +9.7
Au Ag K Tl Au Au K Tl Ag, ×1, 29.28, +9.5, left the framework
Au K Ag K Au Au Ag Tl Tl, ×1, 28.74, +3.1
Au Tl K Ag Au Au K Tl Ag, ×1, 28.75, +9.2, left the framework
Au Ag Tl Ag Au Au K Tl K, ×1, 29.13, +6.1
Au Tl Tl Ag Au Au K K Ag, ×1, 28.67, +9.0, left the framework
Au Tl Ag K Au Au Ag Tl K, ×1, 28.81, +3.9
Au K K Tl Au Au Ag Ag Tl, ×1, 28.87, +8.3
Au K Ag Tl Au Au Ag Tl K, ×1, 28.77, +4.4
Au Tl K K Au Au Ag Ag Tl, ×1, 28.91, +8.6
Au Ag Tl Tl Au Au K K Ag, ×1, 29.45, +8.4, left the framework
Au Tl Ag K Au Au Tl Ag K, ×1, 28.48, +11.3
Au Tl K Ag Au Au Tl K Ag, ×1, 29.00, +7.2, left the framework
Au K Au K Au Ag Ag Tl Tl, ×1, 28.92, +18.9
Au Ag Tl Ag Au Au Tl K K, ×1, 29.02, +4.6
Au K Ag Tl Au Au Tl Ag K, ×1, 28.74, +12.0
Au Ag K Tl Au Au Tl K Ag, ×1, 29.41, +7.9, left the framework
Au Tl Au K Au Ag Ag Tl K, ×1, 29.01, +19.7
Au K Ag K Au Au Tl Ag Tl, ×1, 28.70, +11.3
Au K Au Tl Au Ag Ag Tl K, ×1, 28.94, +20.1
Au Ag K Ag Au Au Tl Tl K, ×1, 29.09, +5.2
Au Ag K Tl Au Au Tl Ag K, ×1, 28.50, +3.6
Au K Ag Tl Au Au Tl K Ag, ×1, 29.05, +6.7
Au Tl K Ag Au Au Tl Ag K, ×1, 28.73, +8.2, left the framework
Au Tl Ag K Au Au Tl K Ag, ×1, 29.04, +6.1, left the framework
Au K Tl K Au Au Tl Ag Ag, ×1, 28.82, +10.5
Au Ag Ag K Au Au Tl Tl K, ×1, 29.32, +7.9
Au K Ag Ag Au Au Tl Tl K, ×1, 29.36, +6.4, left the framework
Au K K Ag Au Au Tl Ag Tl, ×1, 28.51, +6.0, left the framework
Au Ag K K Au Au Tl Ag Tl, ×1, 28.45, +3.3
Au Ag Tl K Au Ag Au K Tl, ×1, 28.90, +20.8, left the framework
Au Ag Ag Tl Au Au K K Tl, ×1, 29.23, +5.8
Au Tl Tl Ag Au Au Ag K K, ×1, 28.84, +6.0
Au Tl Ag K Au Au K Tl Ag, ×1, 29.23, +6.9
Au Ag Tl Tl Au Au Ag K K, ×1, 28.95, +1.7
Au Tl Ag Ag Au Au K K Tl, ×1, 29.28, +5.6, left the framework
Au K Tl Ag Au Au K Ag Tl, ×1, 28.84, +10.8
Au K K Ag Au Au Ag Tl Tl, ×1, 28.88, +4.8
Au Ag K K Au Au Ag Tl Tl, ×1, 28.98, +0.9
Au Tl K Ag Au Ag Au Tl K, ×1, 28.71, +21.3
Au Tl K Tl Au Au Ag K Ag, ×1, 29.18, +6.4, left the framework
Au Ag Tl K Au Au K Ag Tl, ×1, 28.75, +4.6
Au K Ag Tl Au Au K Tl Ag, ×1, 29.22, +6.6, left the framework
Au K Tl Ag Au Au Ag K Tl, ×1, 28.83, +4.8
Au Ag Tl Tl Au Au K Ag K, ×1, 28.75, +4.8
Au Ag K Tl Au Au Ag Tl K, ×1, 28.97, +1.8
Au Tl K Tl Au Au K Ag Ag, ×1, 28.71, +15.2, left the framework
Au Tl Tl Ag Au Ag Au K K, ×1, 28.58, +21.3, left the framework
Au Ag Tl K Au Au Ag K Tl, ×1, 28.95, +0.9
Au K K Ag Au Ag Au Tl Tl, ×1, 29.00, +23.6, left the framework
Au Tl K Ag Au Au Ag Tl K, ×1, 28.90, +6.2
Au Tl Tl Ag Au Au K Ag K, ×1, 28.42, +9.9
Au K Tl K Au Au Ag Tl Ag, ×1, 29.20, +5.7, left the framework

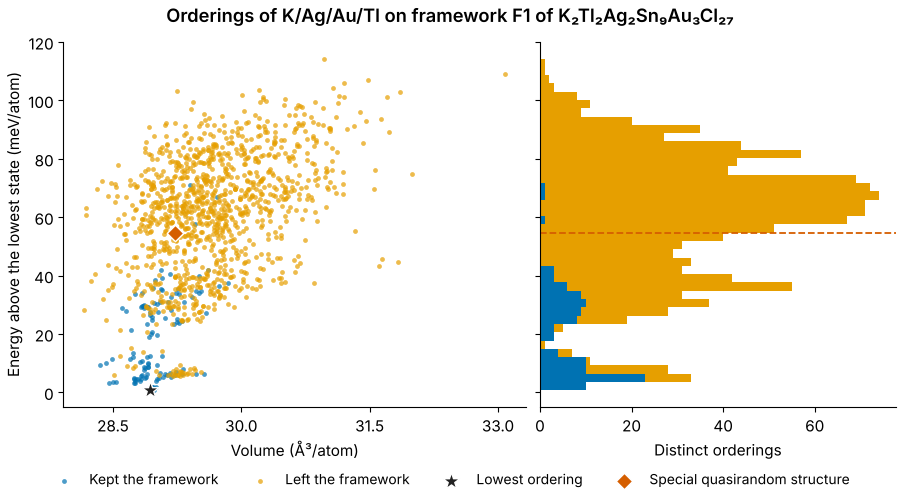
A sample of 1,251 orderings of K/Ag/Au/Tl in the 45-atom cell of framework F1, weighted towards low energies, lies from +0.7 to +114.4 meV/atom once relaxed. The special quasirandom structure lies at +54.6. In 1,137 the atoms left the framework.
